# The vibrations of KAsPo3

The nominal charges in KAsPo3 are K +1, As +5 and Po -2. These are the harmonic vibrations of its low states, in the open learned potential PET-MAD (pet-mad-s v1.6.0), an open potential that learned r²SCAN.

## S1, at 0.0 meV/atom

Harmonic phonons, in a supercell of 60 atoms: the mean frequency is 2.36 THz and the highest 6.78 THz.
This small supercell only interpolates most wave vectors, so imaginary modes in it are weak evidence of instability. They came out at q = (0.5, 0.5, 0), 0.57i THz; q = (0, 0, 0.5), 0.43i THz.
On the mesh, 0.1% of the modes came out below 0.3i THz. Imaginary modes count as real in what follows.
The zero-point energy is 14.6 meV/atom. The vibrational free energy is -90.6 meV/atom at 300 K and -529.0 at 900 K, with entropies of 6.55 and 9.83 k per atom.

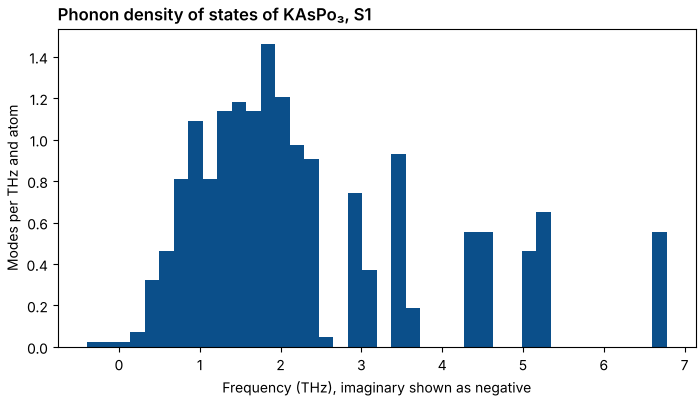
The harmonic phonon density of states of S1, from a supercell of 60 atoms in the learned potential. The mean frequency is 2.36 THz and the highest 6.78 THz.
